# The vibrations of KRbV3AgO9

The nominal charges in KRbV3AgO9 are K +1, Rb +1, V +5, Ag +1 and O -2. These are the harmonic vibrations of its low states, in a learned interatomic potential.

## S1, at 0.0 meV/atom

Harmonic phonons, in a supercell of 60 atoms: the mean frequency is 10.34 THz and the highest 29.72 THz.
This small supercell only interpolates most wave vectors, so imaginary modes in it are weak evidence of instability. They came out at q = (0.5, 0.5, 0), 2.34i THz (its cell is too large to follow); q = (0, 0.5, 0.5), 1.73i THz (its cell is too large to follow); q = (0.5, 0, 0.5), 1.73i THz (its cell is too large to follow); q = (0, 0.5, 0), 0.98i THz (its cell is too large to follow).
On the mesh, 1.2% of the modes came out below 0.3i THz. Imaginary modes count as real in what follows.
The zero-point energy is 64.3 meV/atom. The vibrational free energy is 20.8 meV/atom at 300 K and -230.2 at 900 K, with entropies of 3.19 and 6.10 k per atom.

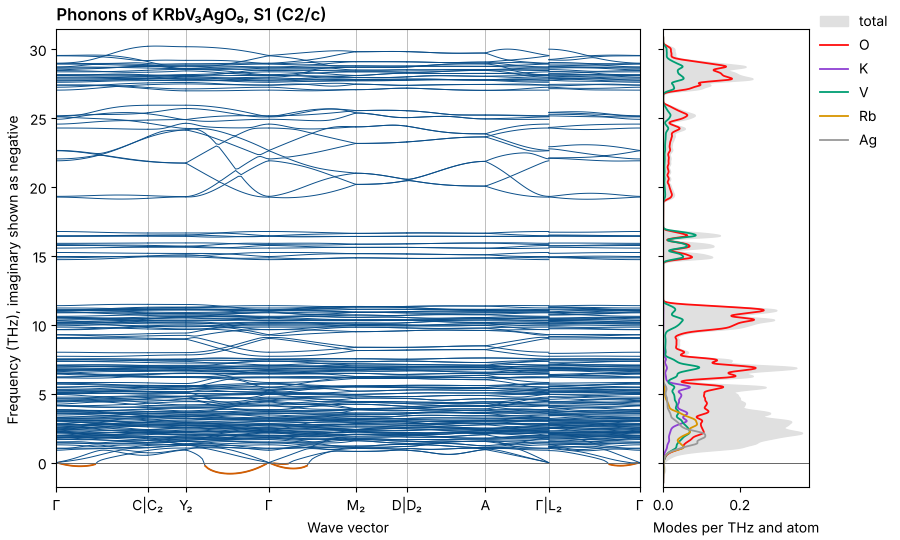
The phonon dispersion of S1, the lowest state, and its density of states by element, from finite displacements in a supercell of 480 atoms in the learned potential, with no splitting of longitudinal and transverse optical modes at Γ. A branch dips to 0.81i THz, but only where it is interpolated: at the wave vectors that the supercell holds, none is imaginary. The search's smaller supercell had given 2.34i THz at q = (0.5, 0.5, 0), which this one doesn't bear out. The top tenth of the frequency range, which ends near 30.2 THz, is 77% O and 23% V by kinetic energy, and the lowest 15% of the modes are 30% Ag, 27% O, 19% Rb and 18% V.

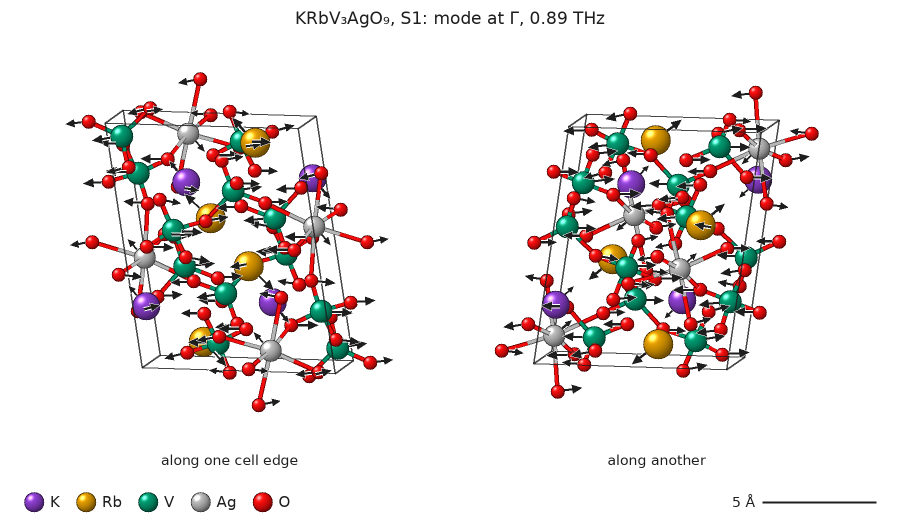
The lowest optical mode at Γ, in S1: 0.89 THz (30 cm⁻¹). By kinetic energy it is 32% Rb, 24% V, 20% Ag and 19% O. The arrows give the atoms' displacements, much enlarged and seen along two edges of the cell. Those under 15% of the largest are left out.

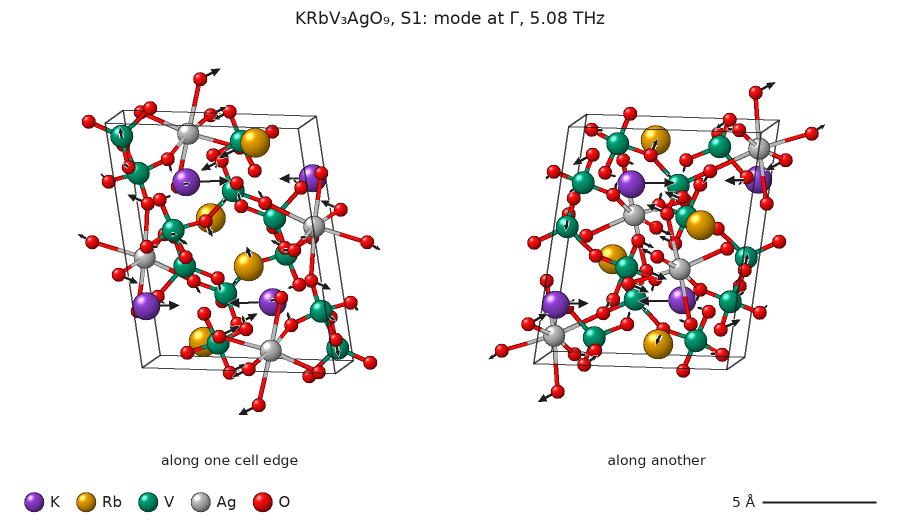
The mode at Γ in which K carries most of the motion, in S1: 5.08 THz (169 cm⁻¹). By kinetic energy it is 61% K and 28% O. The arrows give the atoms' displacements, much enlarged and seen along two edges of the cell. Those under 15% of the largest are left out.

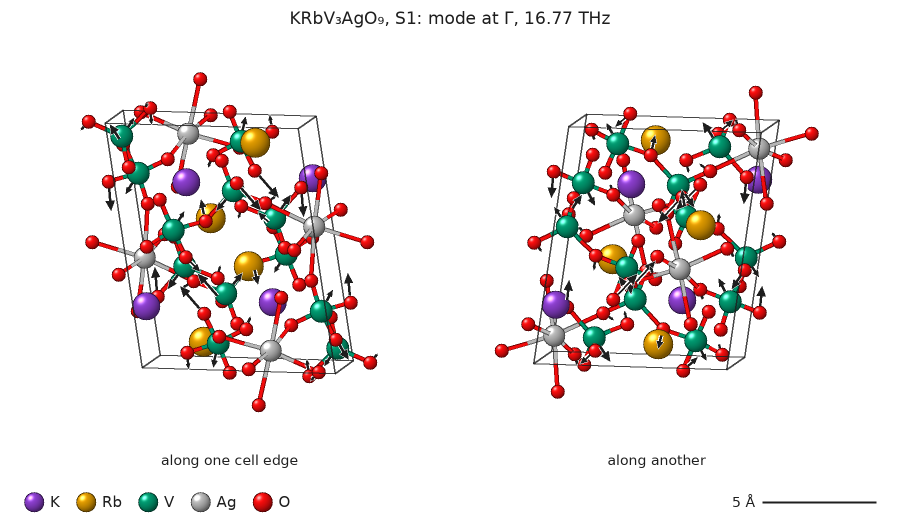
The mode at Γ in which V carries most of the motion, in S1: 16.77 THz (559 cm⁻¹). By kinetic energy it is 66% V and 34% O. The arrows give the atoms' displacements, much enlarged and seen along two edges of the cell. Those under 15% of the largest are left out.

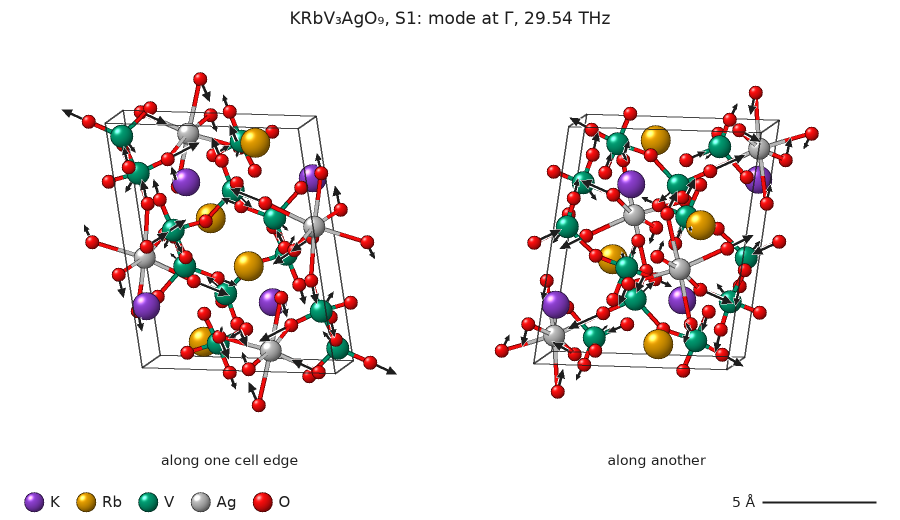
The highest mode at Γ, in S1: 29.54 THz (985 cm⁻¹). By kinetic energy it is 69% O and 31% V. The arrows give the atoms' displacements, much enlarged and seen along two edges of the cell. Those under 15% of the largest are left out.
